# The orderings of Dy3V3Pb2F32 on framework F2

The nominal charges in Dy3V3Pb2F32 are Dy +3, V +5, Pb +4 and F -1. This lists ways in which its elements can be arranged on one framework, each relaxed, atoms and cell together. These energies come from a learned interatomic potential, not from DFT, and are for static structures at zero pressure.

Framework F2 was taken from state S3. In its cell of 40 atoms, Dy and Pb share sites, which gives 10 arrangements. With the shared sites taken as alike it has space group P1, and 1 symmetry operations map the cell on itself. Symmetry leaves 10 distinct ones, and all were relaxed.

The mean cell, in Å and degrees: a 5.071, b 7.528, c 14.762, α 76.7, β 79.8, γ 79.1
Its other atoms, in fractional coordinates:
V 0.994 0.460 0.597
V 0.408 0.244 0.944
V 0.296 0.860 0.773
F 0.291 0.558 0.529
F 0.668 0.418 0.408
F 0.153 0.919 0.673
F 0.333 0.972 0.236
F 0.008 0.742 0.050
F 0.214 0.656 0.330
F 0.440 0.779 0.897
F 0.154 0.115 0.974
F 0.266 0.481 0.185
F 0.752 0.941 0.350
F 0.419 0.637 0.762
F 0.665 0.411 0.929
F 0.756 0.423 0.099
F 0.750 0.681 0.254
F 0.974 0.748 0.846
F 0.935 0.624 0.664
F 0.162 0.455 0.955
F 0.669 0.061 0.947
F 0.062 0.301 0.513
F 0.420 0.287 0.826
F 0.318 0.231 0.345
F 0.865 0.024 0.151
F 0.805 0.636 0.505
F 0.481 0.783 0.080
F 0.867 0.255 0.269
F 0.698 0.375 0.642
F 0.222 0.906 0.446
F 0.116 0.044 0.820
F 0.582 0.953 0.731
F 0.665 0.043 0.528
F 0.190 0.303 0.669
F 0.405 0.222 0.074
The shared sites:
1 0.759 0.643 0.980
2 0.535 0.706 0.396
3 0.537 0.219 0.207
4 0.129 0.770 0.186
5 0.919 0.150 0.418

Each line gives the elements on the shared sites in that order, the space group before relaxing if it isn't P1, the number of arrangements that symmetry makes the same as this one, the relaxed volume in Å³/atom, and the energy in meV per atom above the lowest state of Dy3V3Pb2F32 that the search found. 

Pb Dy Dy Dy Pb, ×1, 13.32, +15.2
Dy Dy Dy Pb Pb, ×1, 13.31, +0.5
Dy Dy Pb Dy Pb, ×1, 13.38, +9.2
Dy Dy Pb Pb Dy, ×1, 13.07, +20.2
Pb Dy Dy Pb Dy, ×1, 13.24, +37.0
Pb Dy Pb Dy Dy, ×1, 13.06, +30.9
Dy Pb Dy Dy Pb, ×1, 13.56, +18.3
Pb Pb Dy Dy Dy, ×1, 13.37, +32.4
Dy Pb Dy Pb Dy, ×1, 13.38, +24.7
Dy Pb Pb Dy Dy, ×1, 13.38, +18.2

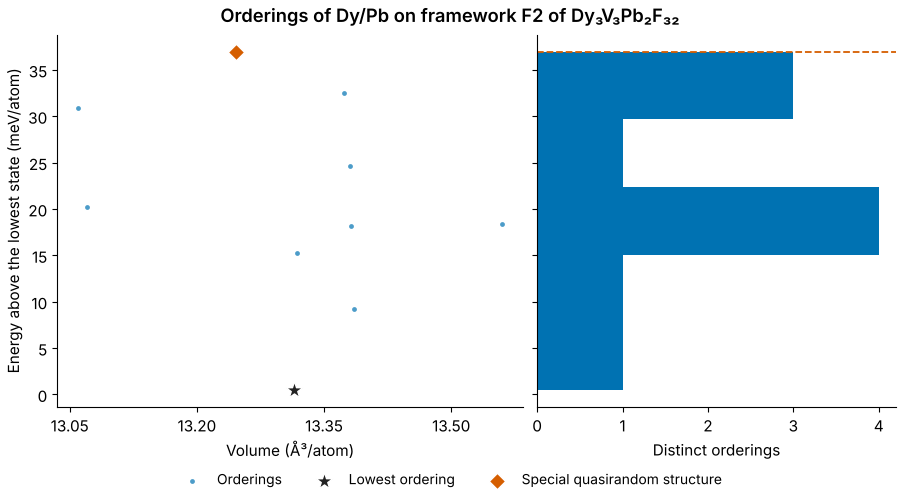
The 10 distinct orderings of Dy/Pb in the 40-atom cell of framework F2 lie from +0.5 to +37.0 meV/atom once relaxed. The special quasirandom structure lies at +36.9. The mean over all arrangements is +20.7.
